# Permittivity and Born charges: SbWS4F, polymorph S2

The nominal charges in SbWS4F are Sb +3, W +6, S -2 and F -1.

## The electrons' response

A steady field polarises the electrons while the nuclei stay where they are. Density-functional perturbation theory gives that response, local fields included, here in r²SCAN in our DFT code, starting from a mesh of 5×3×2 k-points. The cell is the one that was relaxed for the vibrations, in r²SCAN+rVV10, and the axes are its Cartesian ones. The gap in this run is 1.79 eV.

It printed the following, with the sites numbered from 0 in the order F1, F2, F3, F4, F5, F6, S1, S2, S3, S4, S5, S6, S7, S8, S9, S10, S11, S12, S13, S14, S15, S16, S17, S18, S19, S20, S21, S22, S23, S24, Sb1, Sb2, Sb3, Sb4, Sb5, Sb6, W1, W2, W3, W4, W5, W6.

```
  ε∞ (high-frequency dielectric tensor):
        9.075042    -0.462367     0.053377
       -0.462367     8.389347     0.027320
        0.053377     0.027320     4.376256
  Born effective charges Z* (e; rows j = field, columns β = displacement):
    site 0:
        -1.50586    0.11163    0.92704
         0.27906   -1.09707   -0.16667
         0.89547   -0.04473   -1.85369
    site 1:
        -0.65754    0.08546   -0.02336
         0.02519   -2.38290    0.16470
        -0.07961   -0.26515   -1.11169
    site 2:
        -1.54656    0.01295   -1.11346
        -0.11344   -1.16528   -0.00307
        -1.02008    0.26880   -2.02607
    site 3:
        -1.50725    0.10554    0.93073
         0.27070   -1.09979   -0.15854
         0.90016   -0.03442   -1.85569
    site 4:
        -0.65714    0.08188   -0.02303
         0.02524   -2.40187    0.15648
        -0.08037   -0.26787   -1.11638
    site 5:
        -1.54353    0.02795   -1.11195
        -0.09564   -1.17393    0.01628
        -1.02650    0.29174   -2.03350
    site 6:
         0.15045   -0.12320    0.12956
        -0.45474   -0.11318    0.01806
        -0.07624   -0.18332   -0.33291
    site 7:
        -3.40411   -0.72510    0.60558
        -0.71690   -1.32530    0.58563
         0.02581    0.18547   -0.75927
    site 8:
        -0.38642   -0.00852   -0.07990
         0.01613   -0.16924   -0.82443
         0.04230    0.07647   -0.79891
    site 9:
        -0.02292   -0.28108    0.20568
         0.32809   -0.00941   -0.11661
         0.06543   -0.30188    0.31253
    site 10:
        -4.24818    1.12926   -0.72293
         0.79181   -1.64137    0.56738
        -0.01098    0.29988   -0.75063
    site 11:
        -4.23174    1.11706   -0.70518
         0.79094   -1.64065    0.56547
        -0.00929    0.30009   -0.73679
    site 12:
        -0.37935   -0.01299   -0.09896
         0.00433   -0.15117   -0.77576
         0.03311    0.09931   -0.75847
    site 13:
        -1.17332    0.51337   -0.06181
         0.18968   -1.23736   -0.91760
        -0.08280   -0.25889   -1.05642
    site 14:
         0.13352   -0.02297    0.01048
        -0.04224    0.24050   -0.01984
         0.06127   -0.01449   -0.00098
    site 15:
         0.16097   -0.01467   -0.08600
        -0.01643    0.21874   -0.02041
        -0.08567   -0.04827    0.10221
    site 16:
         0.20000   -0.00496    0.11160
         0.00222    0.19113   -0.03697
         0.07790   -0.01771    0.18228
    site 17:
         0.14850   -0.01125   -0.05272
        -0.03564    0.22540   -0.03223
        -0.08208   -0.01657    0.11081
    site 18:
         0.19562    0.01237    0.00448
         0.01058    0.22084    0.00541
         0.05717   -0.01890    0.20553
    site 19:
         0.22616    0.01007    0.06278
         0.00952    0.21634   -0.01896
         0.05330    0.02265    0.18743
    site 20:
        -0.02647   -0.28212    0.19327
         0.32323   -0.01951   -0.09254
         0.06348   -0.31418    0.29561
    site 21:
        -1.18052    0.51787   -0.05686
         0.19224   -1.26559   -0.89766
        -0.07570   -0.24477   -1.04997
    site 22:
        -3.39800   -0.72233    0.59747
        -0.71945   -1.33159    0.59172
         0.02390    0.18157   -0.74417
    site 23:
         0.13687   -0.12761    0.13625
        -0.45410   -0.15525    0.04886
        -0.07099   -0.17695   -0.36197
    site 24:
         0.16589    0.00269   -0.02661
         0.00398    0.23765    0.08032
        -0.02741    0.07172    0.14603
    site 25:
         0.16063   -0.00553    0.07334
         0.00380    0.22420   -0.00482
         0.07058   -0.01060    0.19001
    site 26:
         0.17365   -0.00083   -0.08349
        -0.00147    0.29218    0.02611
        -0.07831   -0.02572    0.24731
    site 27:
         0.12269   -0.01785    0.07936
        -0.01718    0.24398   -0.01068
         0.06070   -0.01449   -0.00523
    site 28:
         0.19145   -0.00525   -0.05643
        -0.00348    0.23434    0.02517
        -0.07065   -0.02103    0.24185
    site 29:
         0.15651   -0.00806    0.02863
        -0.01305    0.23024    0.07574
         0.01096    0.06941    0.16988
    site 30:
         4.37583    0.05822    0.26449
        -0.09463    3.67756    0.18242
         0.25490    0.27318    4.58733
    site 31:
         3.88244   -0.24892    0.49563
         0.52295    2.81521    0.22092
         0.08250   -0.09657    1.98548
    site 32:
         3.89893   -0.26339    0.50359
         0.51531    2.81336    0.21633
         0.08041   -0.12368    1.99200
    site 33:
         4.56746   -0.52693   -0.64997
        -0.75790    2.66426    0.17373
        -0.11493    0.05586    1.71074
    site 34:
         4.58449   -0.52694   -0.64404
        -0.76144    2.66897    0.18718
        -0.11078    0.06059    1.76106
    site 35:
         4.37134    0.06562    0.25956
        -0.09480    3.70146    0.16174
         0.25885    0.26073    4.59872
    site 36:
        -0.37818    0.02073   -0.02379
        -0.02581   -0.48605    0.01697
        -0.05584    0.07130   -0.26164
    site 37:
        -0.32976    0.02516    0.00895
         0.04070   -0.43145    0.06807
        -0.01346   -0.00499   -0.35388
    site 38:
        -0.41978    0.02356   -0.03716
         0.00563   -0.46033    0.00942
         0.00139   -0.03168   -0.28886
    site 39:
        -0.31450   -0.03668   -0.03586
         0.03705   -0.42988   -0.05165
         0.03365    0.02838   -0.27242
    site 40:
        -0.38903    0.05903   -0.02240
        -0.02407   -0.48962   -0.01065
        -0.01215   -0.03698   -0.28438
    site 41:
        -0.30325   -0.00325    0.08745
         0.05404   -0.43857   -0.00502
         0.03057   -0.04334   -0.21289
  Z* charge neutrality: 1.051e-1 e pre-enforcement
  solved inside a basis spanned on kpoints, on 10×6×4 k-points, taken by the longest dipole's decay: ε∞ is read to err by 6.0e-2, Z* by 1.5e-1 e
```

From the change between its meshes, our DFT code puts the error of ε∞ at 0.06 and that of the charges at 0.15 e.

The principal values of the electronic permittivity ε∞ are 4.375, 8.157 and 9.308, with a mean of 7.280. Their square roots, 2.092, 2.856 and 3.051, are the refractive indices well below the gap and above the vibrations.

## Born charges

A Born charge Z*(αβ) is the dipole along α that appears for each Å that the atom moves along β, which is also the force along β in a field along α. The charges have to sum to zero over the cell. Our DFT code's raw ones missed that by 0.11 e, which it took off itself. The printed tensors come to the following in e, for one atom of each site:

| Site | Atoms | Mean | Principal values of the symmetric part |
| --- | --- | --- | --- |
| F1 | 1 | -1.486 | -2.64 -1.09 -0.73 |
| F2 | 1 | -1.384 | -2.39 -1.12 -0.65 |
| F3 | 1 | -1.579 | -2.88 -1.19 -0.66 |
| F4 | 1 | -1.488 | -2.64 -1.10 -0.73 |
| F5 | 1 | -1.392 | -2.41 -1.12 -0.65 |
| F6 | 1 | -1.584 | -2.89 -1.20 -0.66 |
| S1 | 1 | -0.099 | -0.38 -0.26 0.34 |
| S2 | 1 | -1.830 | -3.69 -1.24 -0.56 |
| S3 | 1 | -0.452 | -0.97 -0.39 0.01 |
| S4 | 1 | 0.093 | -0.17 0.00 0.44 |
| S5 | 1 | -2.213 | -4.62 -1.44 -0.57 |
| S6 | 1 | -2.203 | -4.60 -1.44 -0.56 |
| S7 | 1 | -0.430 | -0.91 -0.38 0.00 |
| S8 | 1 | -1.156 | -1.82 -1.21 -0.44 |
| S9 | 1 | 0.124 | -0.01 0.13 0.25 |
| S10 | 1 | 0.161 | 0.03 0.22 0.23 |
| S11 | 1 | 0.191 | 0.09 0.19 0.29 |
| S12 | 1 | 0.162 | 0.05 0.20 0.23 |
| S13 | 1 | 0.207 | 0.17 0.22 0.23 |
| S14 | 1 | 0.210 | 0.15 0.22 0.27 |
| S15 | 1 | 0.083 | -0.17 -0.01 0.42 |
| S16 | 1 | -1.165 | -1.83 -1.20 -0.46 |
| S17 | 1 | -1.825 | -3.68 -1.24 -0.55 |
| S18 | 1 | -0.127 | -0.39 -0.31 0.32 |
| S19 | 1 | 0.183 | 0.09 0.17 0.28 |
| S20 | 1 | 0.192 | 0.10 0.22 0.25 |
| S21 | 1 | 0.238 | 0.12 0.29 0.30 |
| S22 | 1 | 0.120 | -0.04 0.15 0.25 |
| S23 | 1 | 0.223 | 0.15 0.23 0.29 |
| S24 | 1 | 0.186 | 0.11 0.17 0.28 |
| Sb1 | 1 | 4.214 | 3.62 4.23 4.79 |
| Sb2 | 1 | 2.894 | 1.94 2.80 3.94 |
| Sb3 | 1 | 2.901 | 1.95 2.80 3.96 |
| Sb4 | 1 | 2.981 | 1.66 2.47 4.82 |
| Sb5 | 1 | 3.005 | 1.71 2.47 4.83 |
| Sb6 | 1 | 4.224 | 3.65 4.23 4.79 |
| W1 | 1 | -0.375 | -0.49 -0.39 -0.24 |
| W2 | 1 | -0.372 | -0.45 -0.35 -0.32 |
| W3 | 1 | -0.390 | -0.47 -0.42 -0.29 |
| W4 | 1 | -0.339 | -0.43 -0.31 -0.27 |
| W5 | 1 | -0.388 | -0.49 -0.39 -0.28 |
| W6 | 1 | -0.318 | -0.45 -0.32 -0.18 |

The mean Born charges are -1.49 on F (nominally -1), -0.38 on S (nominally -2), +3.37 on Sb (nominally +3) and -0.36 on W (nominally +6). A Born charge differs from the ion's own charge because electrons shift along the bonds as their lengths change. The nominal charges are only those assumed for the formula, and needn't be the ions' own.

## The lattice's part

In a slow field the ions move too, along the modes that were calculated for the vibrations at Γ. A mode with the mass-weighted eigenvector e has the dipole p(α) = Σ Z*(αβ) e(β)/√m, summed over the atoms, and adds 4π(e²/4πε₀) p(α) p(β)/(V ω²) to the permittivity, where e²/4πε₀ = 14.400 eV Å.

For the mode that adds most, at 231 cm⁻¹ (A), |p|² is 1.58206 e²/amu, ω² is 0.19560 eV/Å²/amu and V is 910.56 Å³. So it adds 4π × 14.400 × 1.58206/(910.56 × 0.19560) = 1.607 to the trace, or 0.536 to the mean. All the real modes that carry a dipole follow.

| cm⁻¹ | Symmetry | Dipole p (e/√amu) | Δε xx | yy | zz | yz | xz | xy | Mean |
| --- | --- | --- | --- | --- | --- | --- | --- | --- | --- |
| 12.1 | A | -0.0001 0.0082 0.0003 | 0.000 | 0.025 | 0.000 | 0.001 | 0.000 | 0.000 | 0.008 |
| 17.6 | A | 0.0162 -0.0023 0.0017 | 0.046 | 0.001 | 0.000 | -0.001 | 0.005 | -0.006 | 0.016 |
| 22.4 | A | 0.0015 0.0030 0.0012 | 0.000 | 0.001 | 0.000 | 0.000 | 0.000 | 0.000 | 0.000 |
| 25.6 | A | 0.0012 -0.0013 -0.0006 | 0.000 | 0.000 | 0.000 | 0.000 | 0.000 | 0.000 | 0.000 |
| 34.5 | A | -0.0056 -0.0044 -0.0141 | 0.001 | 0.001 | 0.009 | 0.003 | 0.004 | 0.001 | 0.004 |
| 37.7 | A | -0.0116 0.0842 0.0105 | 0.005 | 0.270 | 0.004 | 0.034 | -0.005 | -0.037 | 0.093 |
| 40.8 | A | 0.0009 0.0016 -0.0032 | 0.000 | 0.000 | 0.000 | 0.000 | 0.000 | 0.000 | 0.000 |
| 43.8 | A | 0.0232 -0.0614 0.0176 | 0.015 | 0.106 | 0.009 | -0.030 | 0.012 | -0.040 | 0.043 |
| 46.9 | A | 0.0014 0.0087 -0.0003 | 0.000 | 0.002 | 0.000 | 0.000 | 0.000 | 0.000 | 0.001 |
| 48.2 | A | -0.0290 -0.1653 0.0404 | 0.020 | 0.636 | 0.038 | -0.155 | -0.027 | 0.112 | 0.231 |
| 49.8 | A | 0.0338 0.1228 0.0067 | 0.025 | 0.329 | 0.001 | 0.018 | 0.005 | 0.090 | 0.118 |
| 53.4 | A | 0.0040 -0.0024 0.0011 | 0.000 | 0.000 | 0.000 | 0.000 | 0.000 | 0.000 | 0.000 |
| 57.3 | A | -0.0019 -0.0115 0.0022 | 0.000 | 0.002 | 0.000 | 0.000 | 0.000 | 0.000 | 0.001 |
| 61.4 | A | 0.0211 -0.0097 0.0035 | 0.006 | 0.001 | 0.000 | 0.000 | 0.001 | -0.003 | 0.003 |
| 63.1 | A | -0.1222 0.0477 -0.0229 | 0.202 | 0.031 | 0.007 | -0.015 | 0.038 | -0.079 | 0.080 |
| 64.7 | A | 0.0012 0.0003 -0.0001 | 0.000 | 0.000 | 0.000 | 0.000 | 0.000 | 0.000 | 0.000 |
| 67.6 | A | -0.1438 0.0128 0.0043 | 0.244 | 0.002 | 0.000 | 0.001 | -0.007 | -0.022 | 0.082 |
| 73.2 | A | 0.0092 -0.0981 -0.0430 | 0.001 | 0.097 | 0.019 | 0.043 | -0.004 | -0.009 | 0.039 |
| 77.7 | A | 0.0025 -0.0054 -0.0048 | 0.000 | 0.000 | 0.000 | 0.000 | 0.000 | 0.000 | 0.000 |
| 81.6 | A | -0.0165 -0.1817 -0.0647 | 0.002 | 0.268 | 0.034 | 0.095 | 0.009 | 0.024 | 0.101 |
| 82.1 | A | -0.0049 -0.0658 -0.0252 | 0.000 | 0.035 | 0.005 | 0.013 | 0.001 | 0.003 | 0.013 |
| 85.2 | A | -0.0027 0.0027 -0.0023 | 0.000 | 0.000 | 0.000 | 0.000 | 0.000 | 0.000 | 0.000 |
| 89.8 | A | -0.1017 0.1754 0.0154 | 0.069 | 0.206 | 0.002 | 0.018 | -0.011 | -0.120 | 0.092 |
| 93.7 | A | 0.0058 -0.0032 -0.0006 | 0.000 | 0.000 | 0.000 | 0.000 | 0.000 | 0.000 | 0.000 |
| 94.5 | A | -0.1961 0.1309 0.0659 | 0.233 | 0.104 | 0.026 | 0.052 | -0.078 | -0.155 | 0.121 |
| 96.5 | A | -0.0918 0.0992 0.0438 | 0.049 | 0.057 | 0.011 | 0.025 | -0.023 | -0.053 | 0.039 |
| 96.7 | A | -0.0214 0.0159 0.0018 | 0.003 | 0.001 | 0.000 | 0.000 | 0.000 | -0.002 | 0.001 |
| 100.0 | A | 0.0226 -0.0165 -0.0062 | 0.003 | 0.001 | 0.000 | 0.001 | -0.001 | -0.002 | 0.001 |
| 102.7 | A | 0.1969 0.0646 0.0257 | 0.199 | 0.021 | 0.003 | 0.009 | 0.026 | 0.065 | 0.075 |
| 103.9 | A | -0.0153 -0.0059 -0.0067 | 0.001 | 0.000 | 0.000 | 0.000 | 0.001 | 0.000 | 0.001 |
| 106.4 | A | 0.1414 -0.1155 -0.0043 | 0.095 | 0.064 | 0.000 | 0.002 | -0.003 | -0.078 | 0.053 |
| 119.3 | A | -0.0370 0.0244 0.0096 | 0.005 | 0.002 | 0.000 | 0.001 | -0.001 | -0.003 | 0.003 |
| 119.6 | A | 0.0094 -0.0106 -0.0048 | 0.000 | 0.000 | 0.000 | 0.000 | 0.000 | 0.000 | 0.000 |
| 123.0 | A | 0.0043 0.0098 0.0107 | 0.000 | 0.000 | 0.000 | 0.000 | 0.000 | 0.000 | 0.000 |
| 125.4 | A | -0.2636 0.0592 0.0455 | 0.239 | 0.012 | 0.007 | 0.009 | -0.041 | -0.054 | 0.086 |
| 128.4 | A | -0.1104 -0.1746 -0.2137 | 0.040 | 0.100 | 0.150 | 0.122 | 0.077 | 0.063 | 0.097 |
| 131.0 | A | -0.0068 -0.0147 -0.0135 | 0.000 | 0.001 | 0.001 | 0.001 | 0.000 | 0.000 | 0.000 |
| 132.8 | A | -0.0006 -0.0038 -0.0051 | 0.000 | 0.000 | 0.000 | 0.000 | 0.000 | 0.000 | 0.000 |
| 134.3 | A | 0.0077 0.0036 0.0059 | 0.000 | 0.000 | 0.000 | 0.000 | 0.000 | 0.000 | 0.000 |
| 139.3 | A | 0.0902 -0.1086 -0.1299 | 0.023 | 0.033 | 0.047 | 0.039 | -0.033 | -0.027 | 0.034 |
| 141.0 | A | -0.0198 0.0097 0.0120 | 0.001 | 0.000 | 0.000 | 0.000 | -0.001 | -0.001 | 0.001 |
| 144.3 | A | -0.0045 0.0039 0.0006 | 0.000 | 0.000 | 0.000 | 0.000 | 0.000 | 0.000 | 0.000 |
| 144.9 | A | -0.0042 0.0063 0.0102 | 0.000 | 0.000 | 0.000 | 0.000 | 0.000 | 0.000 | 0.000 |
| 146.4 | A | 0.0208 0.0085 0.0145 | 0.001 | 0.000 | 0.001 | 0.000 | 0.001 | 0.000 | 0.001 |
| 153.7 | A | -0.0032 0.0102 0.0046 | 0.000 | 0.000 | 0.000 | 0.000 | 0.000 | 0.000 | 0.000 |
| 153.9 | A | 0.0048 -0.0241 -0.0023 | 0.000 | 0.001 | 0.000 | 0.000 | 0.000 | 0.000 | 0.000 |
| 154.3 | A | -0.0070 -0.0017 -0.0110 | 0.000 | 0.000 | 0.000 | 0.000 | 0.000 | 0.000 | 0.000 |
| 154.7 | A | -0.0070 0.0318 0.0186 | 0.000 | 0.002 | 0.001 | 0.001 | 0.000 | -0.001 | 0.001 |
| 156.6 | A | -0.0032 0.1982 0.0843 | 0.000 | 0.087 | 0.016 | 0.037 | -0.001 | -0.001 | 0.034 |
| 158.6 | A | -0.0010 -0.0073 -0.0024 | 0.000 | 0.000 | 0.000 | 0.000 | 0.000 | 0.000 | 0.000 |
| 176.2 | A | 0.0275 0.0021 0.0045 | 0.001 | 0.000 | 0.000 | 0.000 | 0.000 | 0.000 | 0.000 |
| 184.5 | A | -0.2227 0.0608 0.0647 | 0.079 | 0.006 | 0.007 | 0.006 | -0.023 | -0.021 | 0.030 |
| 187.4 | A | 0.0014 0.0041 0.0065 | 0.000 | 0.000 | 0.000 | 0.000 | 0.000 | 0.000 | 0.000 |
| 187.6 | A | 0.0082 -0.0022 -0.0015 | 0.000 | 0.000 | 0.000 | 0.000 | 0.000 | 0.000 | 0.000 |
| 191.1 | A | -0.0156 0.0026 -0.0043 | 0.000 | 0.000 | 0.000 | 0.000 | 0.000 | 0.000 | 0.000 |
| 195.6 | A | -0.5931 0.0711 -0.0383 | 0.497 | 0.007 | 0.002 | -0.004 | 0.032 | -0.060 | 0.169 |
| 214.3 | A | 0.0258 -0.0026 -0.0007 | 0.001 | 0.000 | 0.000 | 0.000 | 0.000 | 0.000 | 0.000 |
| 216.0 | A | -0.2968 0.0797 0.0984 | 0.102 | 0.007 | 0.011 | 0.009 | -0.034 | -0.027 | 0.040 |
| 221.9 | A | 0.0047 0.0083 -0.0005 | 0.000 | 0.000 | 0.000 | 0.000 | 0.000 | 0.000 | 0.000 |
| 226.9 | A | 0.0239 -0.3660 -0.0722 | 0.001 | 0.141 | 0.005 | 0.028 | -0.002 | -0.009 | 0.049 |
| 230.2 | A | -0.0448 -0.0009 -0.0004 | 0.002 | 0.000 | 0.000 | 0.000 | 0.000 | 0.000 | 0.001 |
| 230.6 | A | 1.2556 0.0731 -0.0083 | 1.602 | 0.005 | 0.000 | -0.001 | -0.011 | 0.093 | 0.536 |
| 230.8 | A | 0.5092 0.0310 -0.0048 | 0.263 | 0.001 | 0.000 | 0.000 | -0.002 | 0.016 | 0.088 |
| 268.2 | A | -0.1529 0.4913 -0.4072 | 0.018 | 0.181 | 0.125 | -0.150 | 0.047 | -0.056 | 0.108 |
| 272.9 | A | -0.0069 0.0344 -0.0234 | 0.000 | 0.001 | 0.000 | -0.001 | 0.000 | 0.000 | 0.000 |
| 283.1 | A | -0.1598 0.6251 0.3338 | 0.017 | 0.263 | 0.075 | 0.141 | -0.036 | -0.067 | 0.119 |
| 289.3 | A | -0.0045 -0.0243 -0.0215 | 0.000 | 0.000 | 0.000 | 0.000 | 0.000 | 0.000 | 0.000 |
| 295.8 | A | -0.0051 -0.0042 -0.0052 | 0.000 | 0.000 | 0.000 | 0.000 | 0.000 | 0.000 | 0.000 |
| 297.7 | A | 0.0101 0.0123 0.0023 | 0.000 | 0.000 | 0.000 | 0.000 | 0.000 | 0.000 | 0.000 |
| 298.8 | A | -0.2099 -0.1309 -0.0804 | 0.027 | 0.010 | 0.004 | 0.006 | 0.010 | 0.017 | 0.014 |
| 299.4 | A | 0.0596 0.0256 0.0205 | 0.002 | 0.000 | 0.000 | 0.000 | 0.001 | 0.001 | 0.001 |
| 303.1 | A | 0.2219 -0.1160 -0.0382 | 0.029 | 0.008 | 0.001 | 0.003 | -0.005 | -0.015 | 0.013 |
| 304.4 | A | 0.0071 0.0084 -0.0029 | 0.000 | 0.000 | 0.000 | 0.000 | 0.000 | 0.000 | 0.000 |
| 310.9 | A | -0.1796 0.0741 -0.1071 | 0.018 | 0.003 | 0.006 | -0.004 | 0.011 | -0.007 | 0.009 |
| 312.2 | A | 0.3988 -0.1662 0.2392 | 0.088 | 0.015 | 0.032 | -0.022 | 0.053 | -0.037 | 0.045 |
| 318.5 | A | 0.0034 0.0002 0.0012 | 0.000 | 0.000 | 0.000 | 0.000 | 0.000 | 0.000 | 0.000 |
| 318.8 | A | -0.0418 0.0288 -0.0300 | 0.001 | 0.000 | 0.000 | 0.000 | 0.001 | -0.001 | 0.001 |
| 325.5 | A | 0.0109 0.0056 0.0172 | 0.000 | 0.000 | 0.000 | 0.000 | 0.000 | 0.000 | 0.000 |
| 335.7 | A | 0.0019 -0.0026 0.0026 | 0.000 | 0.000 | 0.000 | 0.000 | 0.000 | 0.000 | 0.000 |
| 337.3 | A | -0.0188 -0.0039 0.0054 | 0.000 | 0.000 | 0.000 | 0.000 | 0.000 | 0.000 | 0.000 |
| 344.8 | A | 0.0009 0.0073 0.0010 | 0.000 | 0.000 | 0.000 | 0.000 | 0.000 | 0.000 | 0.000 |
| 347.1 | A | -0.0010 0.0054 -0.0149 | 0.000 | 0.000 | 0.000 | 0.000 | 0.000 | 0.000 | 0.000 |
| 349.2 | A | -0.0020 0.0014 -0.0024 | 0.000 | 0.000 | 0.000 | 0.000 | 0.000 | 0.000 | 0.000 |
| 349.6 | A | 0.0126 -0.0162 -0.0008 | 0.000 | 0.000 | 0.000 | 0.000 | 0.000 | 0.000 | 0.000 |
| 349.8 | A | 0.0033 -0.0072 -0.0109 | 0.000 | 0.000 | 0.000 | 0.000 | 0.000 | 0.000 | 0.000 |
| 351.0 | A | 0.0016 0.0106 -0.0075 | 0.000 | 0.000 | 0.000 | 0.000 | 0.000 | 0.000 | 0.000 |
| 355.3 | A | 0.1157 0.0188 0.0060 | 0.006 | 0.000 | 0.000 | 0.000 | 0.000 | 0.001 | 0.002 |
| 356.8 | A | -0.0100 0.0413 -0.0455 | 0.000 | 0.001 | 0.001 | -0.001 | 0.000 | 0.000 | 0.001 |
| 357.2 | A | 0.0016 0.0379 -0.0042 | 0.000 | 0.001 | 0.000 | 0.000 | 0.000 | 0.000 | 0.000 |
| 358.3 | A | 0.0432 -0.1239 -0.0128 | 0.001 | 0.006 | 0.000 | 0.001 | 0.000 | -0.002 | 0.002 |
| 358.9 | A | -0.0100 -0.0204 0.0202 | 0.000 | 0.000 | 0.000 | 0.000 | 0.000 | 0.000 | 0.000 |
| 359.2 | A | 0.1292 0.2560 -0.1876 | 0.007 | 0.027 | 0.015 | -0.020 | -0.010 | 0.014 | 0.016 |
| 359.4 | A | 0.1500 0.1992 -0.2353 | 0.009 | 0.017 | 0.023 | -0.020 | -0.015 | 0.013 | 0.016 |
| 360.9 | A | 0.0017 0.0137 -0.0136 | 0.000 | 0.000 | 0.000 | 0.000 | 0.000 | 0.000 | 0.000 |
| 361.5 | A | -0.0197 -0.0276 0.0262 | 0.000 | 0.000 | 0.000 | 0.000 | 0.000 | 0.000 | 0.000 |
| 361.7 | A | -0.0019 -0.0028 0.0067 | 0.000 | 0.000 | 0.000 | 0.000 | 0.000 | 0.000 | 0.000 |
| 364.5 | A | -0.0015 0.0001 0.0024 | 0.000 | 0.000 | 0.000 | 0.000 | 0.000 | 0.000 | 0.000 |
| 365.6 | A | -0.0032 -0.0104 0.0000 | 0.000 | 0.000 | 0.000 | 0.000 | 0.000 | 0.000 | 0.000 |
| 367.3 | A | 0.0120 0.0150 -0.0077 | 0.000 | 0.000 | 0.000 | 0.000 | 0.000 | 0.000 | 0.000 |
| 368.2 | A | 0.0087 -0.0288 0.0014 | 0.000 | 0.000 | 0.000 | 0.000 | 0.000 | 0.000 | 0.000 |
| 374.7 | A | -0.0196 0.0050 0.0033 | 0.000 | 0.000 | 0.000 | 0.000 | 0.000 | 0.000 | 0.000 |
| 375.6 | A | 0.0043 0.0028 0.0334 | 0.000 | 0.000 | 0.000 | 0.000 | 0.000 | 0.000 | 0.000 |
| 386.3 | A | -0.0034 -0.0161 -0.0043 | 0.000 | 0.000 | 0.000 | 0.000 | 0.000 | 0.000 | 0.000 |
| 387.0 | A | -0.0046 -0.0020 -0.0047 | 0.000 | 0.000 | 0.000 | 0.000 | 0.000 | 0.000 | 0.000 |
| 394.6 | A | -0.0165 -0.0113 -0.0063 | 0.000 | 0.000 | 0.000 | 0.000 | 0.000 | 0.000 | 0.000 |
| 397.1 | A | 0.0029 -0.0022 -0.0005 | 0.000 | 0.000 | 0.000 | 0.000 | 0.000 | 0.000 | 0.000 |
| 406.2 | A | -0.0016 -0.0065 0.0041 | 0.000 | 0.000 | 0.000 | 0.000 | 0.000 | 0.000 | 0.000 |
| 408.0 | A | 0.0002 0.0084 -0.0046 | 0.000 | 0.000 | 0.000 | 0.000 | 0.000 | 0.000 | 0.000 |
| 409.6 | A | 0.0313 -0.0101 0.0065 | 0.000 | 0.000 | 0.000 | 0.000 | 0.000 | 0.000 | 0.000 |
| 412.0 | A | 0.0041 -0.0004 0.0015 | 0.000 | 0.000 | 0.000 | 0.000 | 0.000 | 0.000 | 0.000 |
| 414.5 | A | 0.0179 -0.0149 -0.0497 | 0.000 | 0.000 | 0.001 | 0.000 | 0.000 | 0.000 | 0.000 |
| 423.4 | A | 0.0074 -0.0013 0.0012 | 0.000 | 0.000 | 0.000 | 0.000 | 0.000 | 0.000 | 0.000 |
| 440.9 | A | 0.0136 0.0101 0.1290 | 0.000 | 0.000 | 0.005 | 0.000 | 0.000 | 0.000 | 0.002 |
| 469.0 | A | 0.9205 -0.0453 0.2033 | 0.208 | 0.001 | 0.010 | -0.002 | 0.046 | -0.010 | 0.073 |
| 477.1 | A | 0.0061 0.0047 -0.1669 | 0.000 | 0.000 | 0.007 | 0.000 | 0.000 | 0.000 | 0.002 |
| 479.0 | A | 0.0043 0.0005 -0.1662 | 0.000 | 0.000 | 0.007 | 0.000 | 0.000 | 0.000 | 0.002 |
| 486.2 | A | -0.0225 -0.0025 -0.0069 | 0.000 | 0.000 | 0.000 | 0.000 | 0.000 | 0.000 | 0.000 |
| 491.9 | A | 0.0424 0.0632 0.0039 | 0.000 | 0.001 | 0.000 | 0.000 | 0.000 | 0.001 | 0.000 |
| 493.2 | A | 0.0465 0.0715 0.0032 | 0.000 | 0.001 | 0.000 | 0.000 | 0.000 | 0.001 | 0.001 |
| 516.3 | A | -0.0046 0.0253 0.0350 | 0.000 | 0.000 | 0.000 | 0.000 | 0.000 | 0.000 | 0.000 |
| 518.1 | A | 0.0672 -0.7325 -0.6956 | 0.001 | 0.108 | 0.097 | 0.103 | -0.009 | -0.010 | 0.069 |
| 553.4 | A | 0.0016 0.0021 -0.0182 | 0.000 | 0.000 | 0.000 | 0.000 | 0.000 | 0.000 | 0.000 |
| 577.4 | A | -0.0254 -0.4577 0.8149 | 0.000 | 0.034 | 0.108 | -0.060 | -0.003 | 0.002 | 0.047 |

With ε∞, the static permittivity is:

```
13.588  -0.962   0.046
-0.962  11.740   0.364
 0.046   0.364   5.314
```

Its principal values are 5.29, 11.35 and 14.00, with a mean of 10.21, of which the lattice gives 29%. It is the value at fixed cell shape, harmonic and at 0 K.

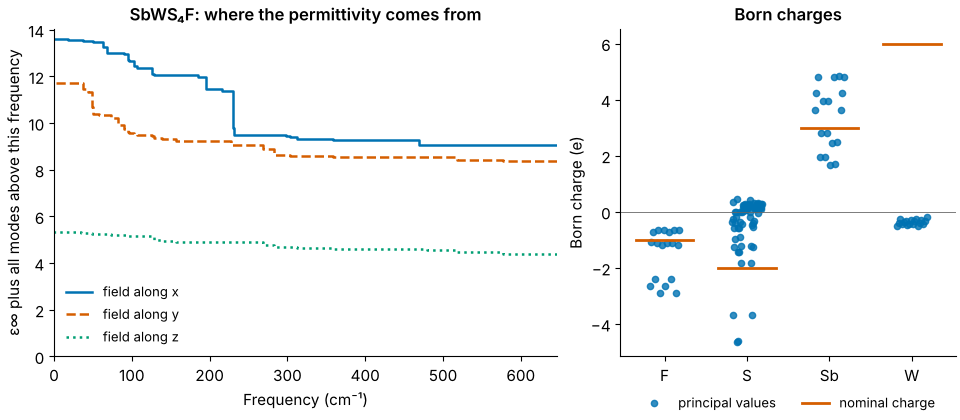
Left: the diagonal entries of the permittivity of polymorph S2 of SbWS4F, as ε∞ plus what each real polar mode adds, summed from the highest mode down, so that they reach the static values at zero frequency. Right: the three principal values of the Born charge of each site, by element.

## Longitudinal modes

A long longitudinal wave of polarisation carries its own field, which stiffens it. For a wave along the unit vector q, the dynamical matrix gains 4π(e²/4πε₀) (q·p)(q·p)′/(V q·ε∞·q) between any two polar modes. The table has the polar modes' frequencies in cm⁻¹, in order, without that field and for waves along each axis. A row needn't be one mode throughout, since the field mixes them.

| No field | q along x | q along y | q along z |
| --- | --- | --- | --- |
| 12.1 | 12.1 | 12.1 | 12.1 |
| 17.6 | 17.7 | 17.6 | 17.6 |
| 22.4 | 22.4 | 22.4 | 22.4 |
| 25.6 | 25.6 | 25.6 | 25.6 |
| 34.5 | 34.5 | 34.5 | 34.6 |
| 37.7 | 37.7 | 38.1 | 37.7 |
| 40.8 | 40.8 | 40.8 | 40.8 |
| 43.8 | 43.9 | 44.0 | 43.9 |
| 46.9 | 46.9 | 46.9 | 46.9 |
| 48.2 | 48.2 | 49.0 | 48.4 |
| 49.8 | 49.9 | 51.3 | 49.8 |
| 53.4 | 53.4 | 53.4 | 53.4 |
| 57.3 | 57.3 | 57.3 | 57.3 |
| 61.4 | 61.4 | 61.4 | 61.4 |
| 63.1 | 63.5 | 63.2 | 63.2 |
| 64.7 | 64.7 | 64.7 | 64.7 |
| 67.6 | 68.3 | 67.7 | 67.6 |
| 73.2 | 73.2 | 73.5 | 73.3 |
| 77.7 | 77.7 | 77.7 | 77.7 |
| 81.6 | 81.6 | 82.0 | 81.8 |
| 82.1 | 82.1 | 82.8 | 82.1 |
| 85.2 | 85.2 | 85.2 | 85.2 |
| 89.8 | 89.9 | 90.7 | 89.8 |
| 93.7 | 93.7 | 93.7 | 93.7 |
| 94.5 | 95.2 | 95.0 | 94.7 |
| 96.5 | 96.7 | 96.7 | 96.6 |
| 96.7 | 96.8 | 97.0 | 96.7 |
| 100.0 | 100.0 | 100.0 | 100.0 |
| 102.7 | 103.4 | 102.8 | 102.7 |
| 103.9 | 103.9 | 103.9 | 103.9 |
| 106.4 | 106.9 | 106.9 | 106.4 |
| 119.3 | 119.3 | 119.3 | 119.3 |
| 119.6 | 119.6 | 119.6 | 119.6 |
| 123.0 | 123.0 | 123.0 | 123.0 |
| 125.4 | 126.5 | 125.5 | 125.4 |
| 128.4 | 128.7 | 129.1 | 130.2 |
| 131.0 | 131.0 | 131.0 | 131.0 |
| 132.8 | 132.8 | 132.8 | 132.8 |
| 134.3 | 134.3 | 134.3 | 134.3 |
| 139.3 | 139.4 | 139.6 | 140.1 |
| 141.0 | 141.1 | 141.0 | 141.1 |
| 144.3 | 144.3 | 144.3 | 144.3 |
| 144.9 | 144.9 | 144.9 | 144.9 |
| 146.4 | 146.4 | 146.4 | 146.4 |
| 153.7 | 153.7 | 153.7 | 153.7 |
| 153.9 | 153.9 | 153.9 | 153.9 |
| 154.3 | 154.3 | 154.3 | 154.3 |
| 154.7 | 154.7 | 154.7 | 154.7 |
| 156.6 | 156.6 | 157.4 | 156.9 |
| 158.6 | 158.6 | 158.6 | 158.6 |
| 176.2 | 176.2 | 176.2 | 176.2 |
| 184.5 | 184.8 | 184.5 | 184.6 |
| 187.4 | 187.4 | 187.4 | 187.4 |
| 187.6 | 187.6 | 187.6 | 187.6 |
| 191.1 | 191.1 | 191.1 | 191.1 |
| 195.6 | 198.5 | 195.7 | 195.6 |
| 214.3 | 214.3 | 214.3 | 214.3 |
| 216.0 | 216.5 | 216.1 | 216.3 |
| 221.9 | 221.9 | 221.9 | 221.9 |
| 226.9 | 226.9 | 228.5 | 227.0 |
| 230.2 | 230.2 | 230.2 | 230.2 |
| 230.6 | 230.8 | 230.7 | 230.6 |
| 230.8 | 253.8 | 230.9 | 230.9 |
| 268.2 | 268.8 | 270.4 | 271.1 |
| 272.9 | 272.9 | 273.0 | 273.0 |
| 283.1 | 283.6 | 288.1 | 285.7 |
| 289.3 | 289.3 | 289.4 | 289.3 |
| 295.8 | 295.8 | 295.8 | 295.8 |
| 297.7 | 297.7 | 297.7 | 297.7 |
| 298.8 | 299.2 | 299.0 | 298.9 |
| 299.4 | 299.5 | 299.5 | 299.5 |
| 303.1 | 303.7 | 303.3 | 303.1 |
| 304.4 | 304.4 | 304.4 | 304.4 |
| 310.9 | 311.1 | 311.0 | 311.1 |
| 312.2 | 314.8 | 312.6 | 313.5 |
| 318.5 | 318.5 | 318.5 | 318.5 |
| 318.8 | 318.9 | 318.8 | 318.8 |
| 325.5 | 325.5 | 325.5 | 325.5 |
| 335.7 | 335.7 | 335.7 | 335.7 |
| 337.3 | 337.3 | 337.3 | 337.3 |
| 344.8 | 344.8 | 344.8 | 344.8 |
| 347.1 | 347.1 | 347.1 | 347.1 |
| 349.2 | 349.2 | 349.2 | 349.2 |
| 349.6 | 349.6 | 349.6 | 349.6 |
| 349.8 | 349.8 | 349.8 | 349.8 |
| 351.0 | 351.0 | 351.0 | 351.0 |
| 355.3 | 355.4 | 355.3 | 355.3 |
| 356.8 | 356.8 | 356.8 | 356.9 |
| 357.2 | 357.2 | 357.2 | 357.2 |
| 358.3 | 358.3 | 358.4 | 358.3 |
| 358.9 | 358.9 | 358.9 | 358.9 |
| 359.2 | 359.3 | 359.3 | 359.3 |
| 359.4 | 359.8 | 360.4 | 360.8 |
| 360.9 | 360.9 | 360.9 | 361.0 |
| 361.5 | 361.5 | 361.5 | 361.6 |
| 361.7 | 361.7 | 361.7 | 361.7 |
| 364.5 | 364.5 | 364.5 | 364.5 |
| 365.6 | 365.6 | 365.7 | 365.6 |
| 367.3 | 367.3 | 367.3 | 367.3 |
| 368.2 | 368.2 | 368.2 | 368.2 |
| 374.7 | 374.7 | 374.7 | 374.7 |
| 375.6 | 375.6 | 375.6 | 375.6 |
| 386.3 | 386.3 | 386.3 | 386.3 |
| 387.0 | 387.0 | 387.0 | 387.0 |
| 394.6 | 394.6 | 394.6 | 394.6 |
| 397.1 | 397.1 | 397.1 | 397.1 |
| 406.2 | 406.2 | 406.2 | 406.2 |
| 408.0 | 408.0 | 408.0 | 408.0 |
| 409.6 | 409.6 | 409.6 | 409.6 |
| 412.0 | 412.0 | 412.0 | 412.0 |
| 414.5 | 414.5 | 414.5 | 414.6 |
| 423.4 | 423.4 | 423.4 | 423.4 |
| 440.9 | 440.9 | 440.9 | 441.1 |
| 469.0 | 475.0 | 469.1 | 469.5 |
| 477.1 | 477.1 | 477.1 | 477.3 |
| 479.0 | 479.0 | 479.0 | 479.3 |
| 486.2 | 486.2 | 486.2 | 486.2 |
| 491.9 | 491.9 | 491.9 | 491.9 |
| 493.2 | 493.2 | 493.3 | 493.2 |
| 516.3 | 516.3 | 516.3 | 516.3 |
| 518.1 | 518.2 | 521.5 | 523.5 |
| 553.4 | 553.4 | 553.4 | 553.4 |
| 577.4 | 577.4 | 578.7 | 585.4 |

The Lyddane–Sachs–Teller relation checks the bookkeeping: the product of the squared frequencies with the field, over that without it, has to equal ε(0)/ε∞ along q. Along x the product is 1.497, and 13.588/9.075 = 1.497. Along y the product is 1.399, and 11.740/8.389 = 1.399. Along z the product is 1.214, and 5.314/4.376 = 1.214.

Over all directions the highest polar vibration reaches 586 cm⁻¹, against 577 without the field.

## Error bars

The mean of ε∞ is 7.28 ± 0.06. Worked out again, it changes by 0.060 with ε∞ raised by the program's estimate of its error.

The mean static permittivity is 10.21 ± 0.21. Worked out again, it changes by 0.018 with every frequency raised by 0.26%, as the tests moved the first frozen mode, with its noise added in quadrature; by 0.195 with the Born charges raised by the program's estimate of their error; by 0.060 with ε∞ raised by the program's estimate of its error. In quadrature those give 0.204.

The error bars are numerical, and rounded up. They leave out the functional's own error, which is usually the larger, and all effects of temperature.

```
Our DFT code, r²SCAN, ε∞ and the Born charges: 42 atoms (P1 at rest), 5×3×2 k-points, 500 eV, 4.5 min on one NVIDIA GB200 GPU
```

## Limits

The static value is harmonic, at 0 K and fixed cell shape, and leaves out any conduction by ions or electrons. The gap in r²SCAN is 1.79 eV. Such functionals usually make gaps too narrow, which makes ε∞ too high.
